# The vibrations of Sn4B6Pb5O18

The nominal charges in Sn4B6Pb5O18 are Sn +2, B +3, Pb +2 and O -2. These are the harmonic vibrations of its low states, in a learned interatomic potential.

## S1, at 0.0 meV/atom

Harmonic phonons, in a supercell of 66 atoms: the mean frequency is 13.01 THz and the highest 39.09 THz.
This small supercell only interpolates most wave vectors, so imaginary modes in it are weak evidence of instability. They came out at q = (0.5, 0.5, 0), 1.78i THz (its cell is too large to follow); q = (0, 0.5, 0.5), 1.75i THz (its cell is too large to follow); q = (0.5, 0.5, 0.5), 1.68i THz (its cell is too large to follow); q = (0, 0, 0.5), 1.67i THz (its cell is too large to follow).
On the mesh, 3.8% of the modes came out below 0.3i THz. Imaginary modes count as real in what follows.
The zero-point energy is 81.2 meV/atom. The vibrational free energy is 37.7 meV/atom at 300 K and -201.0 at 900 K, with entropies of 3.06 and 5.81 k per atom.

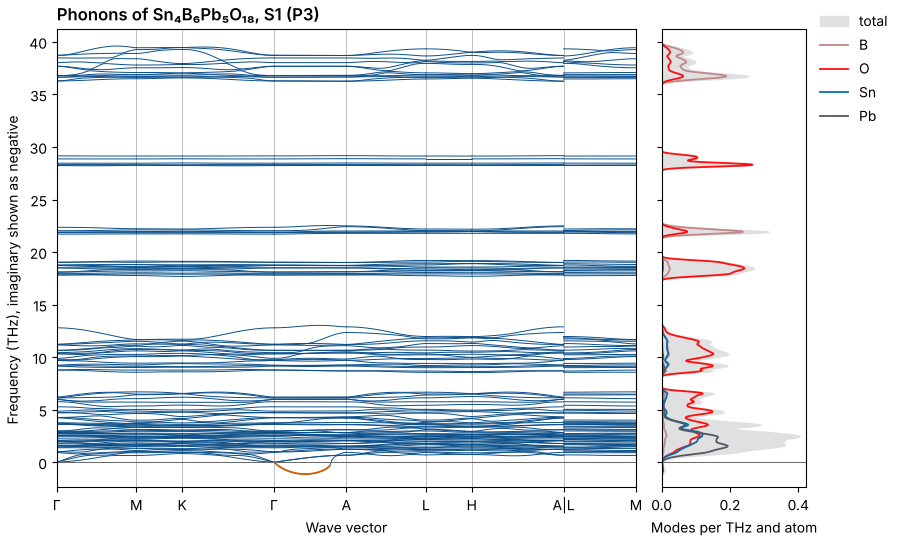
The phonon dispersion of S1, the lowest state, and its density of states by element, from finite displacements in a supercell of 264 atoms in the learned potential, with no splitting of longitudinal and transverse optical modes at Γ. A branch dips to 1.12i THz, but only where it is interpolated: at the wave vectors that the supercell holds, none is imaginary. The search's smaller supercell had given 1.78i THz at q = (0.5, 0.5, 0), which this one doesn't bear out. The top tenth of the frequency range, which ends near 39.6 THz, is 74% B and 26% O by kinetic energy, and the lowest 15% of the modes are 54% Pb, 23% Sn and 20% O.

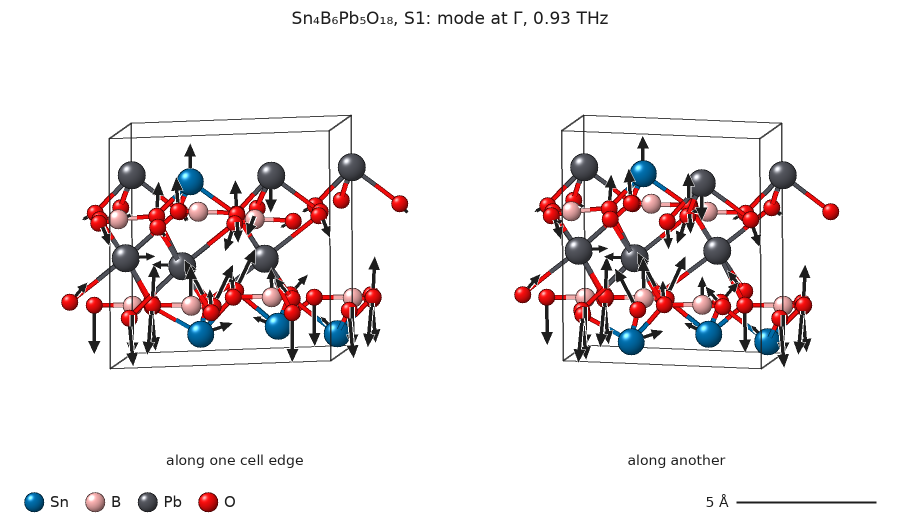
The lowest optical mode at Γ, in S1: 0.93 THz (31 cm⁻¹). By kinetic energy it is 42% Pb, 28% Sn and 27% O. The arrows give the atoms' displacements, much enlarged and seen along two edges of the cell. Those under 15% of the largest are left out.

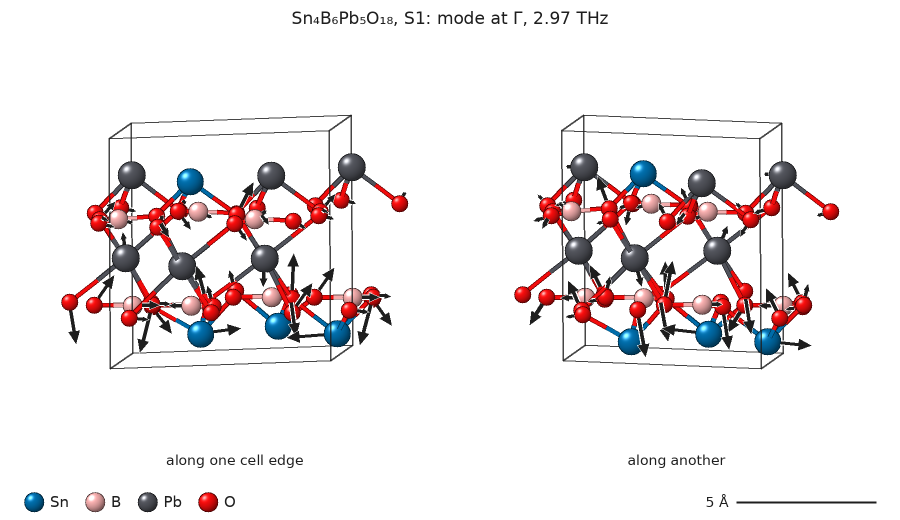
The mode at Γ in which Sn carries most of the motion, in S1: 2.97 THz (99 cm⁻¹). By kinetic energy it is 65% Sn, 18% O and 15% Pb. The arrows give the atoms' displacements, much enlarged and seen along two edges of the cell. Those under 15% of the largest are left out.

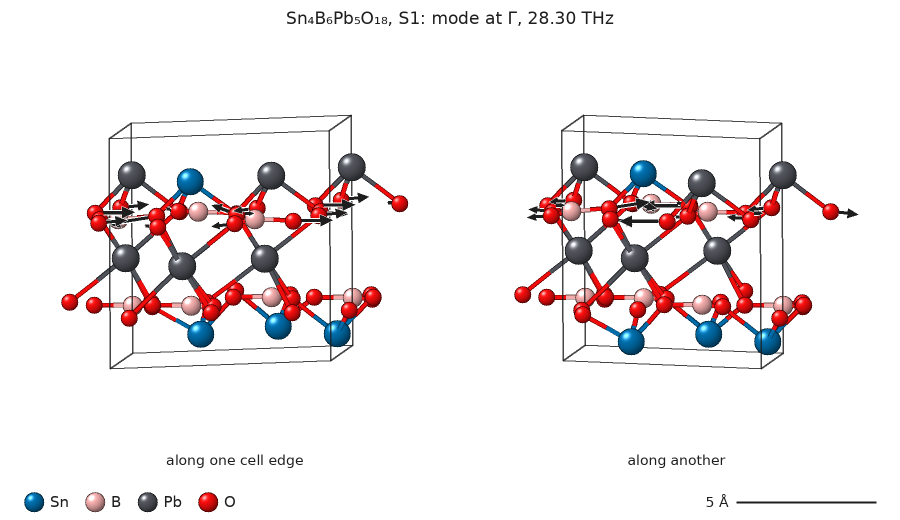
The mode at Γ in which O carries most of the motion, in S1: 28.30 THz (944 cm⁻¹). By kinetic energy it is 100% O. The arrows give the atoms' displacements, much enlarged and seen along two edges of the cell. Those under 15% of the largest are left out.

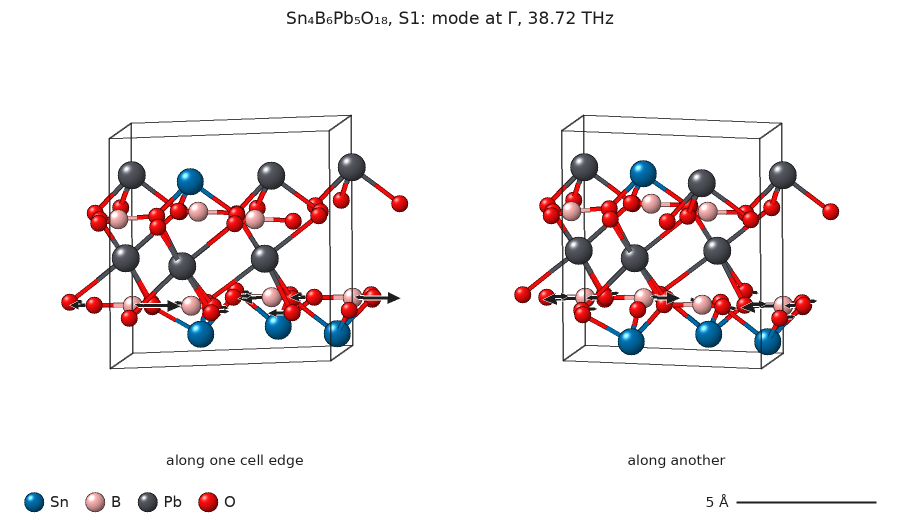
The highest mode at Γ, in S1: 38.72 THz (1292 cm⁻¹). By kinetic energy it is 72% B and 28% O. The arrows give the atoms' displacements, much enlarged and seen along two edges of the cell. Those under 15% of the largest are left out.

## S7, at +1.1 meV/atom

Harmonic phonons, in a supercell of 66 atoms: the mean frequency is 12.98 THz and the highest 39.90 THz.
This small supercell only interpolates most wave vectors, so imaginary modes in it are weak evidence of instability. They came out at q = (0, 0.5, 0), 2.43i THz (its cell is too large to follow); q = (0, 0.5, 0.5), 2.39i THz (its cell is too large to follow); q = (0.5, 0.5, 0.5), 1.88i THz (its cell is too large to follow); q = (0.5, 0.5, 0), 1.81i THz (its cell is too large to follow).
On the mesh, 3.8% of the modes came out below 0.3i THz. Imaginary modes count as real in what follows.
The zero-point energy is 81.1 meV/atom. The vibrational free energy is 37.4 meV/atom at 300 K and -201.6 at 900 K, with entropies of 3.07 and 5.81 k per atom.

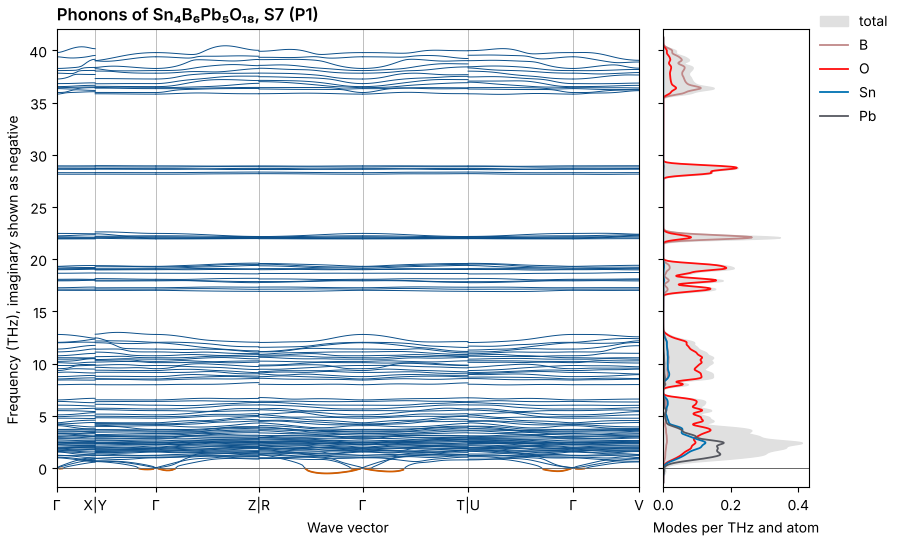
The phonon dispersion of S7, at +1.1 meV/atom, and its density of states by element, from finite displacements in a supercell of 528 atoms in the learned potential, with no splitting of longitudinal and transverse optical modes at Γ. A branch dips to 0.53i THz, but only where it is interpolated: at the wave vectors that the supercell holds, none is imaginary. The search's smaller supercell had given 2.43i THz at q = (0, 0.5, 0), which this one doesn't bear out. The top tenth of the frequency range, which ends near 40.4 THz, is 73% B and 27% O by kinetic energy, and the lowest 15% of the modes are 52% Pb, 25% Sn and 20% O.

## S79, at +6.2 meV/atom

Harmonic phonons, in a supercell of 66 atoms: the mean frequency is 13.28 THz and the highest 41.46 THz.
This small supercell only interpolates most wave vectors, so imaginary modes in it are weak evidence of instability. They came out at q = (0, 0.5, 0.5), 1.37i THz (its cell is too large to follow); q = (0, 0.5, 0), 0.90i THz (its cell is too large to follow); q = (0.5, 0.5, 0.5), 0.76i THz (its cell is too large to follow); q = (0.5, 0.5, 0), 0.57i THz (its cell is too large to follow).
On the mesh, 1.6% of the modes came out below 0.3i THz. Imaginary modes count as real in what follows.
The zero-point energy is 82.5 meV/atom. The vibrational free energy is 40.7 meV/atom at 300 K and -193.0 at 900 K, with entropies of 2.97 and 5.71 k per atom.

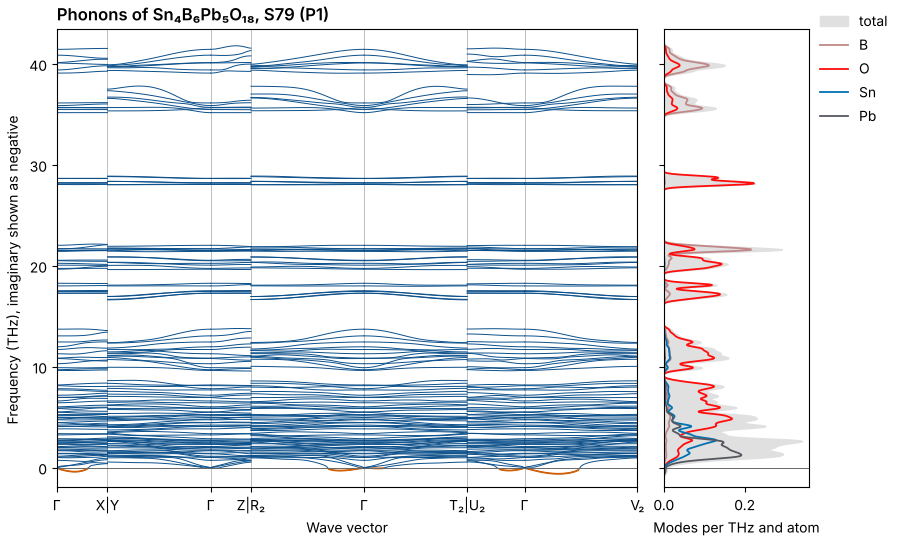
The phonon dispersion of S79, at +6.2 meV/atom, and its density of states by element, from finite displacements in a supercell of 528 atoms in the learned potential, with no splitting of longitudinal and transverse optical modes at Γ. A branch dips to 0.61i THz, but only where it is interpolated: at the wave vectors that the supercell holds, none is imaginary. The search's smaller supercell had given 1.37i THz at q = (0, 0.5, 0.5), which this one doesn't bear out. The top tenth of the frequency range, which ends near 41.7 THz, is 74% B and 26% O by kinetic energy, and the lowest 15% of the modes are 61% Pb and 23% Sn.
